# The vibrations of Al2ZnW3O13

The nominal charges in Al2ZnW3O13 are Al +3, Zn +2, W +6 and O -2. These are the harmonic vibrations of its low states, in a learned interatomic potential.

## S1, at 0.0 meV/atom

Harmonic phonons, in a supercell of 76 atoms: the mean frequency is 12.90 THz and the highest 30.80 THz.
At Γ, in THz: 0.00 0.00 0.00 2.23 2.93 2.97 3.59 4.19 4.51 4.66 5.25 5.71 5.81 6.50 6.86 7.07 7.56 7.61 8.09 8.21 8.75 9.23 9.35 9.53 9.98 10.44 10.62 11.04 11.19 11.62 12.16 12.21 12.57 12.81 13.14 13.58 13.86 14.89 15.04 15.40 16.11 16.35 16.87 17.60 20.09 20.74 21.79 22.45 23.34 25.07 25.58 25.82 26.79 27.10 28.20 28.97 30.11
This small supercell only interpolates most wave vectors, so imaginary modes in it are weak evidence of instability. They came out at q = (0, 0.333, 0), 0.68i THz.
The zero-point energy is 80.0 meV/atom. The vibrational free energy is 55.3 meV/atom at 300 K and -135.5 at 900 K, with entropies of 2.10 and 4.91 k per atom.

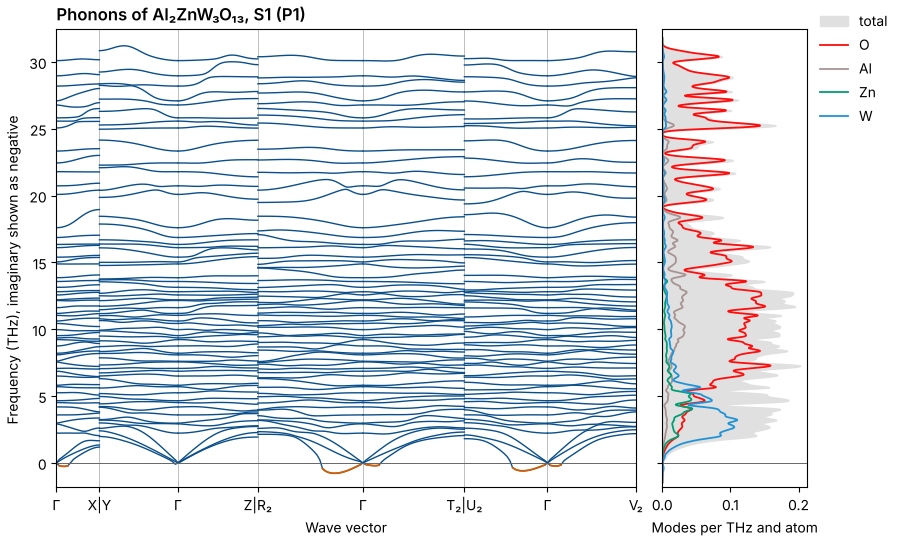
The phonon dispersion of S1, the lowest state, and its density of states by element, from finite displacements in a supercell of 608 atoms in the learned potential, with no splitting of longitudinal and transverse optical modes at Γ. A branch dips to 0.78i THz, but only where it is interpolated: at the wave vectors that the supercell holds, none is imaginary. The search's smaller supercell had given 0.68i THz at q = (0, 0.333, 0), which this one doesn't bear out. The top tenth of the frequency range, which ends near 31.2 THz, is 95% O by kinetic energy, and the lowest 15% of the modes are 60% W, 21% O and 15% Zn.

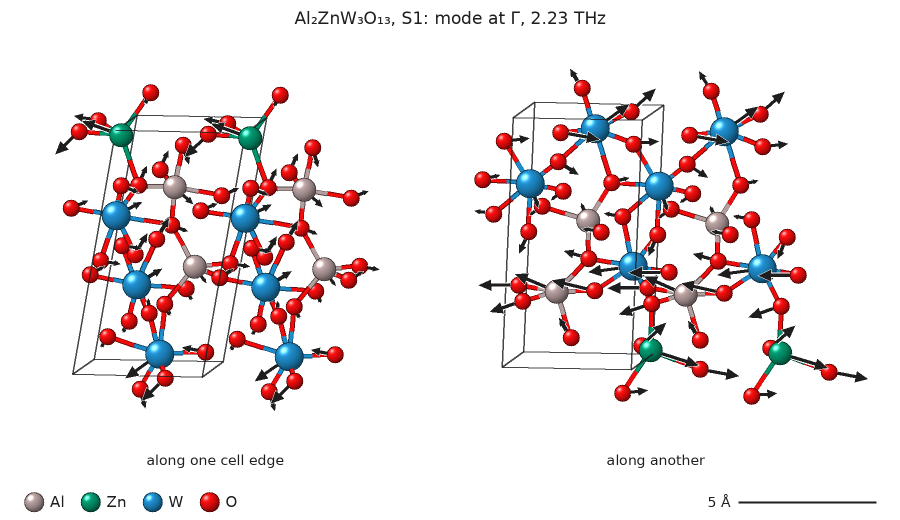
The lowest optical mode at Γ, in S1: 2.23 THz (74 cm⁻¹). By kinetic energy it is 63% W, 16% Zn and 16% O. The arrows give the atoms' displacements, much enlarged and seen along two edges of the cell. Those under 15% of the largest are left out.

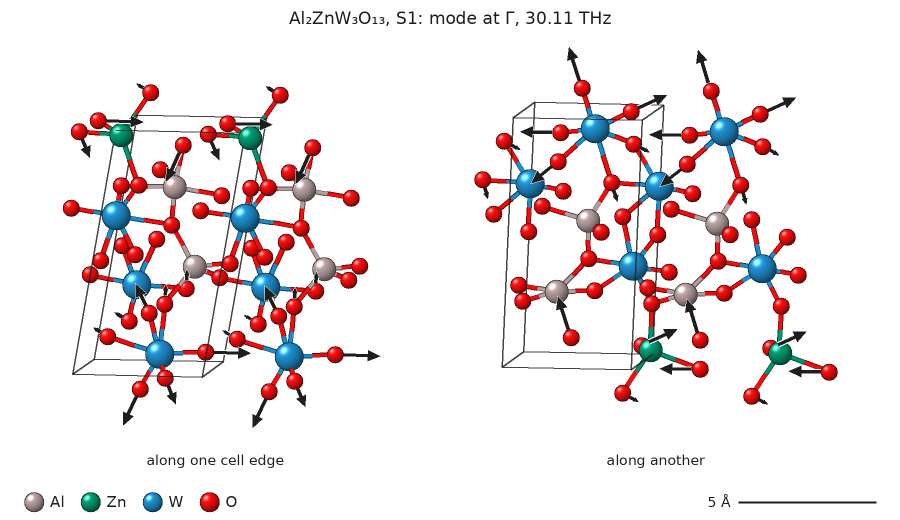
The highest mode at Γ, in S1: 30.11 THz (1004 cm⁻¹). By kinetic energy it is 96% O. The arrows give the atoms' displacements, much enlarged and seen along two edges of the cell. Those under 15% of the largest are left out.

## S2, at +0.9 meV/atom

Harmonic phonons, in a supercell of 114 atoms: the mean frequency is 12.78 THz and the highest 30.18 THz.
This small supercell only interpolates most wave vectors, so imaginary modes in it are weak evidence of instability. They came out at q = (0, 0.5, 0), 0.88i THz (its cell is too large to follow); q = (0, 0, 0.5), 0.53i THz (its cell is too large to follow).
On the mesh, 0.3% of the modes came out below 0.3i THz. Imaginary modes count as real in what follows.
The zero-point energy is 79.3 meV/atom. The vibrational free energy is 55.9 meV/atom at 300 K and -132.0 at 900 K, with entropies of 2.04 and 4.85 k per atom.

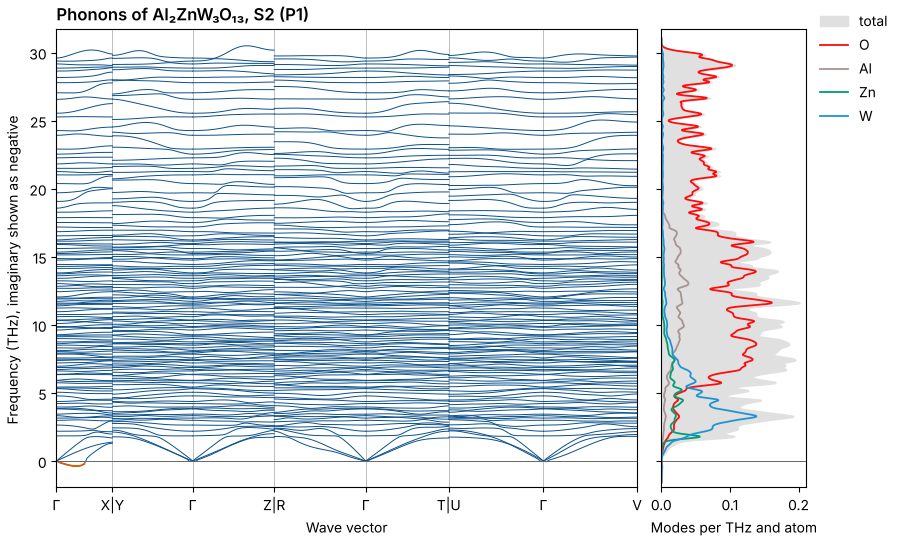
The phonon dispersion of S2, at +0.9 meV/atom, and its density of states by element, from finite displacements in a supercell of 1216 atoms in the learned potential, with no splitting of longitudinal and transverse optical modes at Γ. A branch dips to 0.37i THz, but only where it is interpolated: at the wave vectors that the supercell holds, none is imaginary. The search's smaller supercell had given 0.88i THz at q = (0, 0.5, 0), which this one doesn't bear out. The top tenth of the frequency range, which ends near 30.4 THz, is 95% O by kinetic energy, and the lowest 15% of the modes are 63% W, 18% Zn and 15% O.

## S3, at +1.1 meV/atom

Harmonic phonons, in a supercell of 114 atoms: the mean frequency is 12.76 THz and the highest 30.59 THz.
This small supercell only interpolates most wave vectors, so imaginary modes in it are weak evidence of instability. They came out at q = (0, 0, 0.5), 1.35i THz (its cell is too large to follow); q = (0, 0.5, 0.5), 1.07i THz (its cell is too large to follow); q = (0, 0.5, 0), 0.75i THz (its cell is too large to follow).
On the mesh, 0.3% of the modes came out below 0.3i THz. Imaginary modes count as real in what follows.
The zero-point energy is 79.2 meV/atom. The vibrational free energy is 55.2 meV/atom at 300 K and -134.0 at 900 K, with entropies of 2.06 and 4.88 k per atom.

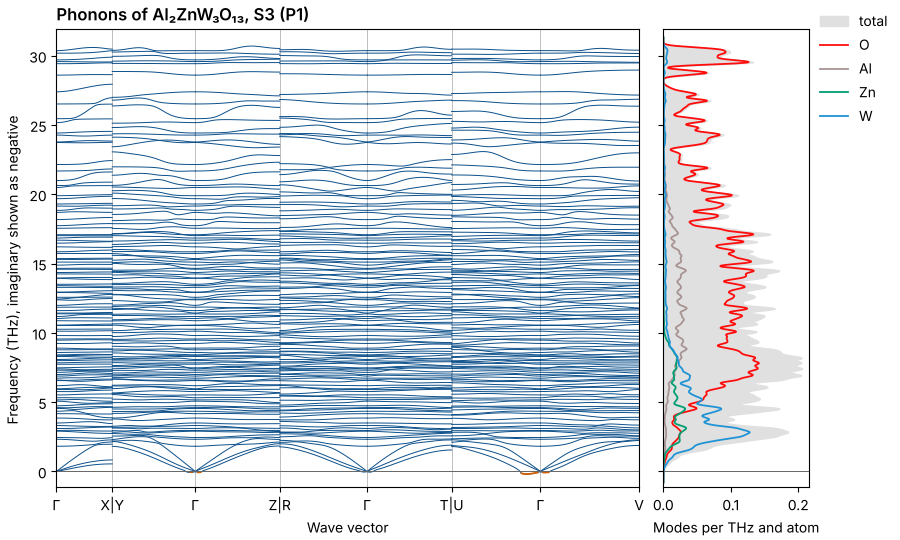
The phonon dispersion of S3, at +1.1 meV/atom, and its density of states by element, from finite displacements in a supercell of 1216 atoms in the learned potential, with no splitting of longitudinal and transverse optical modes at Γ. A branch dips to 0.19i THz, but only where it is interpolated: at the wave vectors that the supercell holds, none is imaginary. The search's smaller supercell had given 1.35i THz at q = (0, 0, 0.5), which this one doesn't bear out. The top tenth of the frequency range, which ends near 30.7 THz, is 94% O by kinetic energy, and the lowest 15% of the modes are 62% W, 18% O and 17% Zn.
